# The electronic properties of each polymorph of Ba5Eu2Se4O16

The nominal charges in Ba5Eu2Se4O16 are Ba +2, Eu +3, Se +4 and O -2. A search with a learned interatomic potential found its low states, of which a few were chosen to stand for the rest. The states were relaxed in DFT (VASP 6.6.1, r²SCAN+rVV10, PAW, a cutoff of 600 eV, no spin-orbit coupling and no U), keeping their symmetry. They were picked by the potential's energies, as the lowest states of the close polymorphs and of some unlike ones, so some low states are left out. The relaxations used a coarser k-mesh than the final energies and bands. Spins started parallel, so other magnetic orders weren't tried here. A structure is given by its space group, its conventional cell in Å and degrees, and one atom of each site, with its Wyckoff position and fractional coordinates. Wave vectors and meshes refer to the primitive cell that was calculated, which isn't always the one printed. An atom's neighbours are those within 1.2 times the distance of its nearest, with each distance scaled by the two atoms' covalent radii, and any within the sum of those radii.

The states, with their space group (at a looser tolerance than in the listed structures), their energy in meV per atom above the lowest in DFT and in the learned potential, their volume in Å³/atom, and their r²SCAN+rVV10 gap in eV:
S1 (an ordered state), P21: 0.0, 0.0, 17.61, metal, not fully relaxed, spin-polarised
S2 (an ordered state), P21: +1.5, +1.4, 17.76, metal, spin-polarised
S5 (an ordered state), P1: +2.6, +3.6, 17.73, 0.42, not fully relaxed, spin-polarised
S3 (an ordered state), P-1: +2.7, +2.7, 17.53, 0.26, spin-polarised
S4 (an ordered state), Cc: +2.8, +3.4, 17.70, 0.44, spin-polarised
S7 (an ordered state), P1: +3.0, +3.8, 17.61, 0.45, not fully relaxed, spin-polarised
S6 (an ordered state), P2: +3.1, +3.7, 17.48, metal, spin-polarised
S11 (an ordered state), P-1: +3.2, +4.3, 17.63, 0.47, spin-polarised
S8 (an ordered state), P1: +4.0, +3.8, 17.65, 0.39, not fully relaxed, spin-polarised

The polymorphs in DFT, with the static energy of the lowest state calculated for each, in meV per atom above the lowest of all and then against the competing mixture:
S1: 0.0, +69.8
S2: +1.5, +71.3
S5: +2.6, +72.3
S3: +2.7, +72.5
S4: +2.8, +72.5
S7: +3.0, +72.8
S6: +3.1, +72.9
S11: +3.2, +72.9
S8: +4.0, +73.8
In static DFT Ba5Eu2Se4O16 lies 69.8 meV/atom above BaSeO3 and BaEu2O4, which are DFT's lowest mixture of the solids that the potential put in a mixture at any temperature. With the potential's free energies shifted by DFT, the lowest polymorph with DFT and its free energy above the products in meV per atom are S1 at +67.6 at 100 K, S1 at +64.6 at 300 K, S1 at +62.1 at 450 K, S1 at +59.7 at 600 K and S2 at +54.2 at 900 K. On that basis, at 100, 300, 450, 600 and 900 K Ba5Eu2Se4O16 is unstable, and would split into BaEu2O4 and BaSeO3.

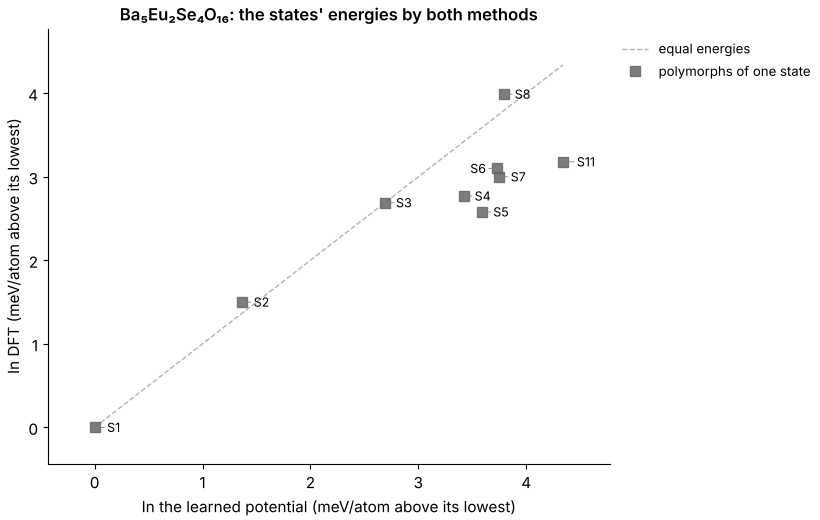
The static energies of the 9 states calculated in r²SCAN+rVV10 against the learned potential's, by polymorph. Both put S1 lowest. After a common shift the two differ by 0.5 meV/atom, as a root mean square.

## Each polymorph's properties

The polymorphs' properties are for static structures, with no thermal expansion and no shift of the gap by vibrations.

Polymorph S1, which is taken as one ordered structure:
volume: 17.61 Å³/atom
share that is metallic: 1.00
r²SCAN+rVV10 gap: 0.000 eV
net moment: 0.444 μB/atom
density of states at the Fermi level: 0.075 per eV and atom

Polymorph S2, which is taken as one ordered structure:
volume: 17.76 Å³/atom
share that is metallic: 1.00
r²SCAN+rVV10 gap: 0.000 eV
net moment: 0.444 μB/atom
density of states at the Fermi level: 0.074 per eV and atom

Polymorph S5, which is taken as one ordered structure:
volume: 17.73 Å³/atom
r²SCAN+rVV10 gap: 0.417 eV
r²SCAN+rVV10 direct gap: 0.452 eV
net moment: 0.444 μB/atom
mean inverse hole mass: 0.01 per electron mass
mean inverse electron mass: 0.28 per electron mass

Polymorph S4, which is taken as one ordered structure:
volume: 17.70 Å³/atom
r²SCAN+rVV10 gap: 0.443 eV
r²SCAN+rVV10 direct gap: 0.475 eV
net moment: 0.444 μB/atom
mean inverse hole mass: 0.15 per electron mass
mean inverse electron mass: -0.14 per electron mass (negative, so the band's curvature isn't resolved)

Polymorph S7, which is taken as one ordered structure:
volume: 17.61 Å³/atom
r²SCAN+rVV10 gap: 0.451 eV
r²SCAN+rVV10 direct gap: 0.467 eV
net moment: 0.444 μB/atom
mean inverse hole mass: 0.03 per electron mass
mean inverse electron mass: 0.30 per electron mass

Polymorph S6, which is taken as one ordered structure:
volume: 17.48 Å³/atom
share that is metallic: 1.00
r²SCAN+rVV10 gap: 0.000 eV
net moment: 0.444 μB/atom
density of states at the Fermi level: 0.076 per eV and atom

Polymorph S11, which is taken as one ordered structure:
volume: 17.63 Å³/atom
r²SCAN+rVV10 gap: 0.470 eV
r²SCAN+rVV10 direct gap: 0.479 eV
net moment: 0.444 μB/atom
mean inverse hole mass: 0.07 per electron mass
mean inverse electron mass: 0.31 per electron mass

Polymorph S8, which is taken as one ordered structure:
volume: 17.65 Å³/atom
r²SCAN+rVV10 gap: 0.393 eV
r²SCAN+rVV10 direct gap: 0.468 eV
net moment: 0.444 μB/atom
mean inverse hole mass: 0.05 per electron mass
mean inverse electron mass: 0.28 per electron mass

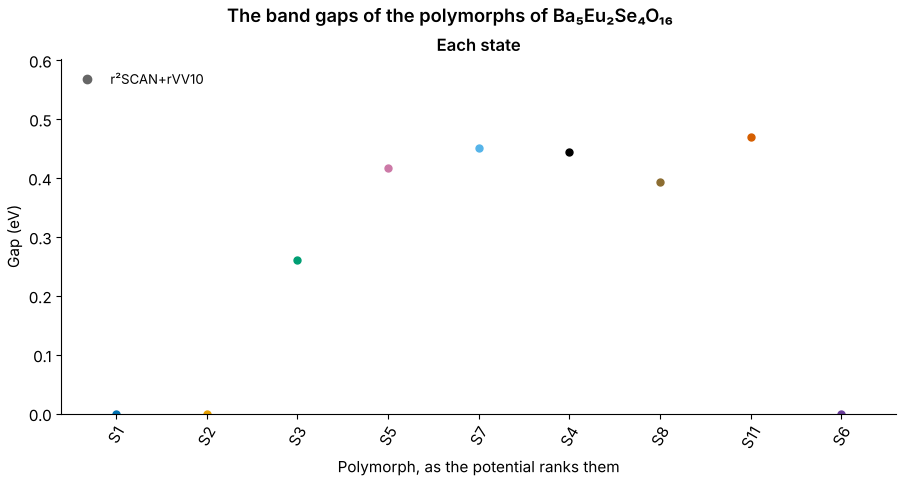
The gaps of each polymorph's states that have DFT (a metal counts as 0); in r²SCAN+rVV10 S1 has 0.00 eV.

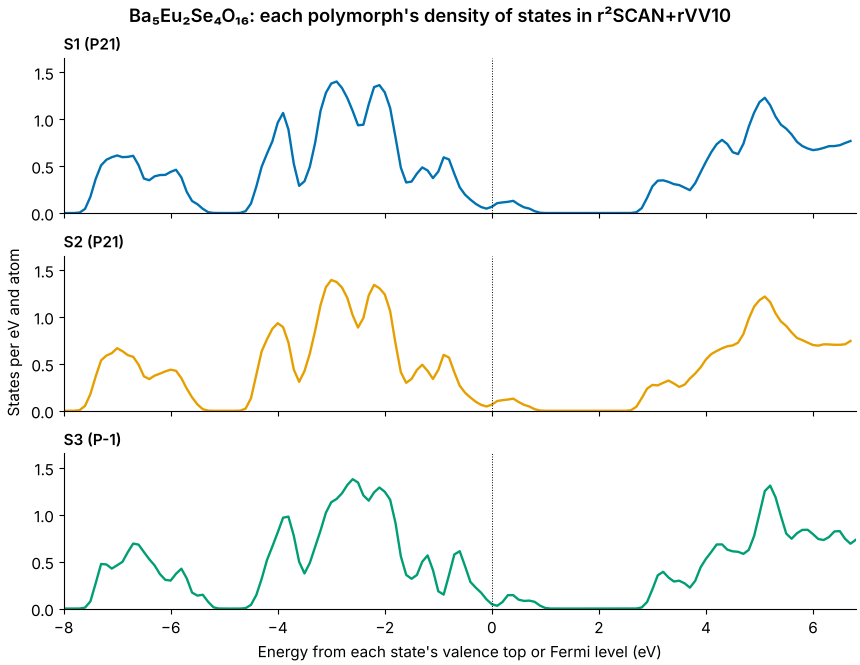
The density of states of S1, S2 and S3, the lowest 3 polymorphs in the potential at 300 K that have DFT. Each state's valence top or Fermi level is put at 0, and each is smeared by 0.1 eV.
